# Isotope shifts of the vibrations: Sc5Sb2H21, polymorph S11

The nominal charges in Sc5Sb2H21 are Sc +3, Sb +3 and H -1.

The modes are from r²SCAN+rVV10, in our DFT code. The log of the vibrations tells of the occupations. The modes at 30 cm⁻¹ (A), 37 cm⁻¹ (A) and 62 cm⁻¹ (A) can't be told from zero, as the noise in the force constants is worth up to 69 cm⁻¹ there. Such modes are left out below.

Changing an isotope changes the masses and leaves the force constants alone, so the shifts show which atoms each line belongs to. The dynamical matrix was built again from the force constants that were calculated for the vibrations at Γ, with each of the elements below in turn given another mass, and modes were paired by the overlap of their eigenvectors. A star marks a pair whose squared overlap is under 0.7, where the new mass mixes neighbouring modes and the shift means little. The masses are physical constants.

| Element | Usual mass (amu) | Substituted mass (amu) |
| --- | --- | --- |
| H | 1.008 | 2.014 |
| Sb | 121.760 | 122.904 |

| cm⁻¹ | Symmetry | H's share (%), and shift with ²H (cm⁻¹) | Sb's share (%), and shift with ¹²³Sb (cm⁻¹) |
| --- | --- | --- | --- |
| 55.1 | A | 23, 1.51* | 62, -0.16 |
| 64.2 | A | 41, -2.57* | 56, -0.16 |
| 72.9 | A | 58, -20.59* | 39, -0.15 |
| 74.1 | A | 39, -2.14* | 58, -0.18 |
| 78.6 | A | 93, -22.83 | 4, -0.02 |
| 83.0 | A | 15, -2.23 | 35, -0.13 |
| 84.9 | A | 99, -24.78 | 1, 0.00 |
| 89.3 | A | 6, -1.46* | 51, -0.21 |
| 91.4 | A | 11, 0.64* | 66, -0.28 |
| 97.5 | A | 5, -1.12* | 34, -0.15 |
| 100.8 | A | 6, 0.54* | 75, -0.36 |
| 102.1 | A | 11, -0.01 | 87, -0.43 |
| 103.2 | A | 47, -28.60* | 45, -0.21 |
| 105.2 | A | 80, -31.65* | 16, -0.08 |
| 107.5 | A | 51, -0.32* | 39, -0.19 |
| 109.0 | A | 89, -31.47 | 6, -0.03 |
| 118.8 | A | 57, -33.70* | 12, -0.07 |
| 120.3 | A | 7, -3.75* | 19, -0.11 |
| 121.6 | A | 54, -2.98* | 9, -0.05 |
| 127.8 | A | 91, -37.70* | 3, -0.02 |
| 133.3 | A | 1, -0.02 | 97, -0.61 |
| 133.7 | A | 8, -1.86* | 18, -0.11 |
| 136.2 | A | 90, -40.24* | 2, -0.01 |
| 140.4 | A | 97, -42.04* | 1, -0.01 |
| 148.6 | A | 92, -43.81* | 2, -0.01 |
| 150.3 | A | 11, 0.19* | 17, -0.12 |
| 154.8 | A | 96, -44.93 | 1, -0.01 |
| 161.3 | A | 98, -46.53 | 1, -0.01 |
| 166.4 | A | 92, -47.03* | 1, -0.01 |
| 168.4 | A | 89, -47.05* | 1, -0.01 |
| 169.7 | A | 69, -47.76* | 3, -0.03 |
| 173.1 | A | 23, -3.05* | 2, -0.02 |
| 177.0 | A | 49, -2.52* | 5, -0.04 |
| 180.1 | A | 7, -3.80 | 1, -0.01 |
| 181.7 | A | 91, -52.83 | 1, -0.01 |
| 186.6 | A | 81, -53.54* | 2, -0.02 |
| 190.5 | A | 18, -2.20* | 23, -0.21 |
| 191.1 | A | 15, -1.91 | 2, -0.01 |
| 193.1 | A | 59, -55.18* | 3, -0.02 |
| 196.0 | A | 7, -1.24 | 15, -0.13 |
| 199.3 | A | 9, -3.31 | 0, 0.00 |
| 201.5 | A | 82, -59.21* | 1, -0.01 |
| 203.2 | A | 77, -5.26* | 0, 0.00 |
| 206.2 | A | 86, -61.00* | 0, 0.00 |
| 212.4 | A | 92, -64.73* | 0, 0.00 |
| 215.3 | A | 78, -63.57* | 1, -0.01 |
| 221.0 | A | 1, -1.00 | 0, 0.00 |
| 222.7 | A | 11, 4.44* | 1, -0.01 |
| 224.3 | A | 51, -63.77* | 3, -0.03 |
| 225.5 | A | 3, -1.95 | 0, 0.00 |
| 228.8 | A | 90, -67.59* | 0, 0.00 |
| 229.6 | A | 5, -3.12 | 3, -0.03 |
| 230.5 | A | 55, -6.28* | 2, -0.02 |
| 233.5 | A | 4, -1.42* | 0, 0.00 |
| 234.1 | A | 18, -0.27 | 0, 0.00 |
| 239.0 | A | 96, -70.32 | 0, 0.00 |
| 240.9 | A | 88, -71.25* | 0, 0.00 |
| 247.0 | A | 96, -73.85* | 0, 0.00 |
| 251.8 | A | 97, -74.36 | 0, 0.00 |
| 258.0 | A | 98, -75.22 | 0, 0.00 |
| 264.3 | A | 98, -77.69 | 0, 0.00 |
| 270.3 | A | 92, -78.28* | 0, 0.00 |
| 280.5 | A | 26, -17.45* | 0, -0.01 |
| 288.4 | A | 60, -83.40* | 0, 0.00 |
| 291.3 | A | 38, -5.85* | 1, -0.01 |
| 294.8 | A | 40, 3.05* | 0, -0.01 |
| 298.4 | A | 71, -90.98* | 0, 0.00 |
| 298.5 | A | 4, -2.80 | 0, 0.00 |
| 307.1 | A | 97, -90.34* | 0, 0.00 |
| 309.8 | A | 2, -3.12 | 0, 0.00 |
| 311.3 | A | 69, -92.91* | 0, 0.00 |
| 312.2 | A | 12, -2.55 | 0, 0.00 |
| 313.5 | A | 22, -6.75* | 0, 0.00 |
| 323.8 | A | 82, -91.37* | 0, 0.00 |
| 337.5 | A | 62, -97.49* | 0, 0.00 |
| 339.1 | A | 43, -10.98* | 0, 0.00 |
| 359.4 | A | 95, -97.85 | 0, 0.00 |
| 472.6 | A | 94, -132.73* | 0, 0.00 |
| 477.5 | A | 94, -116.88* | 0, 0.00 |
| 490.0 | A | 97, -138.17 | 0, 0.00 |
| 499.9 | A | 99, -144.15 | 1, -0.01 |
| 517.6 | A | 97, -144.71 | 0, 0.00 |
| 542.5 | A | 99, -157.50 | 0, 0.00 |
| 569.4 | A | 96, -155.34 | 0, 0.00 |
| 578.0 | A | 99, -166.62 | 0, 0.00 |
| 587.3 | A | 97, -163.75 | 0, 0.00 |
| 615.6 | A | 98, -175.35 | 0, 0.00 |
| 656.7 | A | 98, -184.14 | 0, -0.01 |
| 703.0 | A | 99, -202.42 | 0, -0.01 |
| 713.2 | A | 98, -203.57 | 0, -0.01 |
| 719.6 | A | 99, -208.67 | 0, 0.00 |
| 727.9 | A | 99, -210.26 | 0, 0.00 |
| 738.0 | A | 99, -213.94 | 0, 0.00 |
| 748.9 | A | 98, -213.62 | 0, 0.00 |
| 763.2 | A | 99, -221.28 | 0, 0.00 |
| 769.3 | A | 99, -221.59 | 0, 0.00 |
| 770.4 | A | 99, -223.24 | 0, 0.00 |
| 786.0 | A | 100, -228.77 | 0, 0.00 |
| 811.9 | A | 98, -231.53 | 0, 0.00 |
| 828.2 | A | 99, -237.86 | 0, 0.00 |
| 863.0 | A | 97, -244.41 | 0, 0.00 |
| 874.8 | A | 100, -255.21 | 0, 0.00 |
| 894.3 | A | 100, -260.33 | 0, 0.00 |
| 896.9 | A | 97, -255.06 | 0, 0.00 |
| 934.3 | A | 100, -271.72 | 0, 0.00 |
| 945.2 | A | 100, -275.38 | 0, 0.00 |
| 961.9 | A | 98, -274.96 | 0, 0.00 |
| 964.7 | A | 100, -281.57 | 0, 0.00 |
| 969.5 | A | 99, -279.51 | 0, 0.00 |
| 976.8 | A | 98, -280.74* | 0, 0.00 |
| 979.5 | A | 99, -283.13 | 0, 0.00 |
| 984.5 | A | 100, -286.67* | 0, 0.00 |
| 1030.2 | A | 100, -299.78 | 0, 0.00 |
| 1035.4 | A | 100, -302.70 | 0, 0.00 |
| 1038.4 | A | 100, -303.26 | 0, 0.00 |
| 1051.4 | A | 100, -307.28 | 0, 0.00 |
| 1061.6 | A | 98, -303.42 | 0, 0.00 |
| 1071.3 | A | 99, -311.41* | 0, 0.00 |
| 1071.4 | A | 99, -306.99* | 0, 0.00 |
| 1076.5 | A | 100, -314.53* | 0, 0.00 |
| 1086.6 | A | 99, -315.51 | 0, 0.00 |
| 1093.2 | A | 99, -316.00 | 0, 0.00 |
| 1121.5 | A | 98, -319.80 | 0, 0.00 |
| 1136.9 | A | 99, -330.21 | 0, 0.00 |
| 1139.5 | A | 99, -327.35 | 0, 0.00 |
| 1149.8 | A | 100, -334.49 | 0, 0.00 |
| 1154.8 | A | 100, -336.92 | 0, 0.00 |
| 1183.1 | A | 99, -343.66 | 0, 0.00 |
| 1199.6 | A | 99, -345.76 | 0, 0.00 |
| 1212.1 | A | 99, -352.16 | 0, 0.00 |
| 1233.4 | A | 99, -358.15 | 0, 0.00 |
| 1259.0 | A | 99, -362.97 | 0, 0.00 |
| 1274.7 | A | 99, -368.92 | 0, 0.00 |
| 1301.8 | A | 99, -378.22 | 0, 0.00 |
| 1305.7 | A | 99, -378.65 | 0, 0.00 |
| 1348.9 | A | 100, -392.82 | 0, 0.00 |
| 1350.8 | A | 100, -393.93 | 0, 0.00 |
| 1355.5 | A | 100, -395.98 | 0, 0.00 |
| 1356.9 | A | 99, -392.41 | 0, 0.00 |
| 1365.6 | A | 100, -398.18 | 0, 0.00 |
| 1378.9 | A | 100, -401.02 | 0, 0.00 |
| 1402.0 | A | 100, -408.44 | 0, 0.00 |
| 1406.5 | A | 100, -409.83 | 0, 0.00 |
| 1417.0 | A | 100, -413.54 | 0, 0.00 |
| 1425.5 | A | 100, -416.15 | 0, 0.00 |
| 1473.7 | A | 99, -428.27 | 0, 0.00 |
| 1489.0 | A | 99, -430.22 | 0, 0.00 |
| 1496.3 | A | 99, -433.84 | 0, 0.00 |
| 1532.8 | A | 100, -447.20 | 0, 0.00 |
| 1608.9 | A | 99, -465.81 | 0, 0.00 |
| 1658.5 | A | 99, -480.69 | 0, 0.00 |
| 1669.6 | A | 99, -483.87 | 1, -0.06 |
| 1676.2 | A | 99, -485.82 | 1, -0.06 |
| 4113.0 | A | 100, -1203.27 | 0, 0.00 |
| 4119.0 | A | 100, -1205.03 | 0, 0.00 |
| 4366.9 | A | 100, -1277.57 | 0, 0.00 |
| 4371.0 | A | 100, -1278.77 | 0, 0.00 |
| 4372.1 | A | 100, -1279.10 | 0, 0.00 |
| 4374.1 | A | 100, -1279.69 | 0, 0.00 |
| 4383.2 | A | 100, -1282.34 | 0, 0.00 |
| 4384.3 | A | 100, -1282.68 | 0, 0.00 |
| 4403.4 | A | 100, -1288.25 | 0, 0.00 |

For a small change of mass, or a mode that the element dominates, and unless the mode mixes with a near one of its own symmetry, a shift is close to ω[√(1 − s(1 − m/m′)) − 1], where m and m′ are the two masses and s is the element's share of the kinetic energy. That is exact for a diatomic molecule, and for any mode to first order in the change of mass. For the mode at 4403 cm⁻¹ (A) with ²H that is 4403.4 × [√(1 − 1.000 × 0.4995) − 1] = -1288.25 cm⁻¹, against -1288.25 from the whole matrix. The shifts are harmonic, and leave out the change of volume and the disorder of a mixture of isotopes.

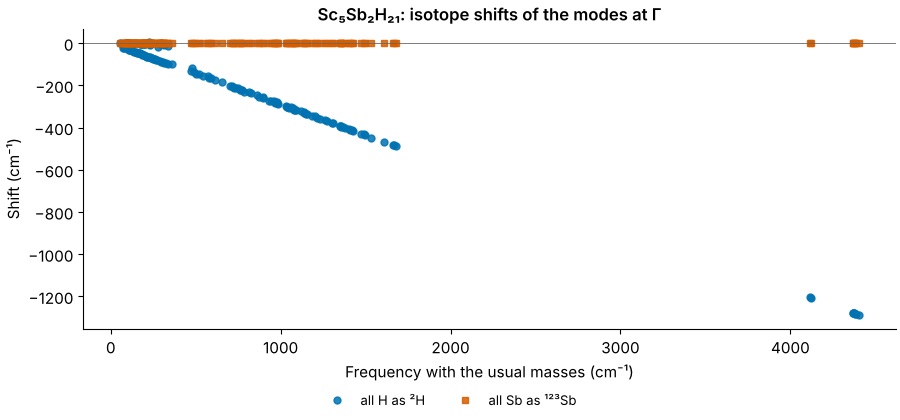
How far each real mode at Γ of polymorph S11 of Sc5Sb2H21 moves when all atoms of one element are given another isotope's mass.
